# The electronic properties of each polymorph of K2TlAgHg2Sb6O18

The nominal charges in K2TlAgHg2Sb6O18 are K +1, Tl +1, Ag +1, Hg +1, Sb +5 and O -2. A search with a learned interatomic potential found its low states, of which a few were chosen to stand for the rest. The states were relaxed in DFT (VASP 6.6.1, r²SCAN+rVV10, PAW, a cutoff of 600 eV, no spin-orbit coupling and no U), keeping their symmetry. They were picked by the potential's energies, as the lowest states of the close polymorphs and of some unlike ones, with samples of the orderings, so some low states are left out. The relaxations used a coarser k-mesh than the final energies and bands. A structure is given by its space group, its conventional cell in Å and degrees, and one atom of each site, with its Wyckoff position and fractional coordinates. Wave vectors and meshes refer to the primitive cell that was calculated, which isn't always the one printed. An atom's neighbours are those within 1.2 times the distance of its nearest, with each distance scaled by the two atoms' covalent radii, and any within the sum of those radii.

The states, with their space group (at a looser tolerance than in the listed structures), their energy in meV per atom above the lowest in DFT and in the learned potential, their volume in Å³/atom, and their r²SCAN+rVV10 gap in eV:
F1-1 (one ordering of polymorph F1), P1: 0.0, 0.0, 14.10, 1.63 (3.11 in the hybrid)
F1-3 (an ordered state), Cc: +1.1, +0.6, 14.11, 1.78 (3.27 in the hybrid)
F1-26 (an ordering of polymorph F1), P1: +1.1, +2.0, 14.09, 1.50 (2.96 in the hybrid)
S33 (an ordered state), P1: +2.0, +2.2, 14.14, 1.68 (3.18 in the hybrid)
F1-15 (an ordered state), P1: +2.1, +1.7, 14.10, 1.77 (3.27 in the hybrid)
F1-338 (an ordering of polymorph F1), P1: +4.5, +5.0, 14.08, 1.74 (3.24 in the hybrid), not fully relaxed
S349 (an ordered state), P1: +4.8, +5.7, 14.05, 1.71 (3.21 in the hybrid), not fully relaxed
S175 (an ordered state), P1: +5.0, +4.3, 14.17, 1.71 (3.22 in the hybrid)
S167 (an ordered state), P1: +5.0, +4.2, 14.09, 1.89 (3.41 in the hybrid)
S294 (an ordered state), P1: +5.3, +5.3, 14.09, 1.88 (3.41 in the hybrid)
S340 (an ordered state), P1: +6.2, +5.7, 14.18, 1.65 (3.15 in the hybrid)
F1-SQS (a special quasirandom structure of polymorph F1), P1: +8.6, +8.2, 14.09, 1.73 (3.23 in the hybrid)
F1-817 (an ordering of polymorph F1), P1: +8.6, +8.5, 14.07, 1.70 (3.19 in the hybrid)
S932 (an ordered state), P1: +32.1, +12.4, 17.03, 1.84 (3.40 in the hybrid)
The hybrid's share of exact exchange is 1/ε∞. For S33, S932, F1-338, F1-26, F1-817, F1-3, F1-15, S167, S175, S349, S294 and S340 it was taken from another low structure's ε∞. Any other ordering takes its framework's.

The polymorphs in DFT, with the static energy of the lowest state calculated for each, in meV per atom above the lowest of all and then against the competing mixture:
F1: 0.0, +0.3
F1-3: +1.1, +1.4
S33: +2.0, +2.4
F1-15: +2.1, +2.5
S349: +4.8, +5.1
S175: +5.0, +5.3
S167: +5.0, +5.3
S294: +5.3, +5.6
S340: +6.2, +6.5
S932: +32.1, +32.4
In static DFT K2TlAgHg2Sb6O18 lies 0.3 meV/atom above Hg2Sb2O7, Hg, KSbO3, Ag3Hg, TlSbO3 and KSb5O13, which are DFT's lowest mixture of the solids that the potential put in a mixture at any temperature. With the potential's free energies shifted by DFT, the lowest polymorph with DFT and its free energy above the products in meV per atom are F1 at -1.3 at 100 K, F1 at -3.5 at 300 K, F1 at -5.6 at 450 K, F1 at -7.3 at 600 K and F1 at +1.6 at 900 K. On that basis, at 100 K K2TlAgHg2Sb6O18 is within 5 meV/atom of Ag3Hg, Hg, Hg2Sb2O7, KSb5O13, KSbO3 and TlSbO3, which is taken as too close to call; at 300 K it is within 5 meV/atom of Ag, Hg, Hg2Sb2O7, KSb5O13, KSbO3 and TlSbO3, which is taken as too close to call; at 450 K it would not split into Ag, Hg, Hg2Sb2O7, KSb5O13, KSbO3 and TlSbO3; at 600 K it would not split into Ag, Hg, Hg2Sb2O7, K2AgSb3O9, KSb5O13 and TlSbO3; at 900 K it is within 5 meV/atom of AgSbO3, Hg2Sb2O7, K2AgSb3O9, K2Sb4O11, TlSbO3 and Hg gas, which is taken as too close to call.

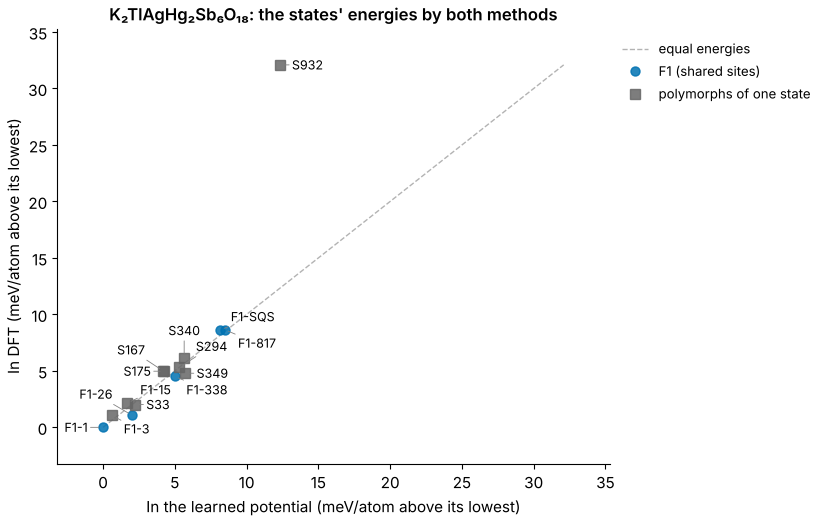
The static energies of the 14 states calculated in r²SCAN+rVV10 against the learned potential's, by polymorph. Both put F1-1 lowest. After a common shift the two differ by 5.1 meV/atom, as a root mean square.

## Each polymorph's properties

Each polymorph has its own properties, averaged over its own orderings and no others. An ordering's share is the potential's, for all the orderings that it stands for, times the Boltzmann factor of what DFT changes in the energy of its cell. Where one ordering's DFT energy is rough, its polymorph keeps the potential's shares, and DFT moves no weight. An error of 1 meV per atom in a large cell is several kT, so DFT's shares can fall on one ordering by chance, and the average under the potential's own shares follows in brackets. The spread is that over the orderings. The polymorphs' properties are for static structures, with no thermal expansion and no shift of the gap by vibrations.

Polymorph F1 at 100 K: F1-1 100%. That is 1.0 effective orderings, and the weights are the potential's.
volume: 14.10 Å³/atom, spread 0.00 (14.10)
r²SCAN+rVV10 gap: 1.627 eV, spread 0.004 (1.627)
r²SCAN+rVV10 direct gap: 1.994 eV, spread 0.013 (1.994)
gap in the hybrid: 3.111 eV, spread 0.005 (3.111)
mean inverse hole mass: 0.48 per electron mass, spread 0.01 (0.48)
mean inverse electron mass: 1.55 per electron mass, spread 0.02 (1.55)
framework's ε∞: 4.47

Polymorph F1 at 200 K: F1-1 92%, F1-26 7.8%. That is 1.2 effective orderings, and the weights are the potential's.
volume: 14.10 Å³/atom, spread 0.00 (14.10)
r²SCAN+rVV10 gap: 1.617 eV, spread 0.033 (1.617)
r²SCAN+rVV10 direct gap: 1.966 eV, spread 0.097 (1.966)
gap in the hybrid: 3.100 eV, spread 0.039 (3.100)
mean inverse hole mass: 0.47 per electron mass, spread 0.05 (0.47)
mean inverse electron mass: 1.51 per electron mass, spread 0.14 (1.51)
framework's ε∞: 4.47, over 92% of the weight

Polymorph F1 at 300 K: F1-1 70%, F1-26 29%. That is 1.7 effective orderings, and the weights are the potential's.
volume: 14.10 Å³/atom, spread 0.01 (14.10)
r²SCAN+rVV10 gap: 1.591 eV, spread 0.057 (1.591)
r²SCAN+rVV10 direct gap: 1.889 eV, spread 0.164 (1.889)
gap in the hybrid: 3.070 eV, spread 0.068 (3.070)
mean inverse hole mass: 0.43 per electron mass, spread 0.08 (0.43)
mean inverse electron mass: 1.40 per electron mass, spread 0.24 (1.40)
framework's ε∞: 4.47, over 70% of the weight

Polymorph F1 at 450 K: F1-26 52%, F1-1 41%, F1-338 7.2%. That is 2.3 effective orderings, and the weights are the potential's.
volume: 14.10 Å³/atom, spread 0.01 (14.10)
r²SCAN+rVV10 gap: 1.571 eV, spread 0.076 (1.571)
r²SCAN+rVV10 direct gap: 1.806 eV, spread 0.180 (1.806)
gap in the hybrid: 3.045 eV, spread 0.089 (3.045)
mean inverse hole mass: 0.37 per electron mass, spread 0.10 (0.37)
mean inverse electron mass: 1.28 per electron mass, spread 0.28 (1.28)
framework's ε∞: 4.47, over 41% of the weight

Polymorph F1 at 600 K: F1-26 54%, F1-1 23%, F1-338 21%, F1-817 1.3%. That is 2.5 effective orderings, and the weights are the potential's.
volume: 14.09 Å³/atom, spread 0.01 (14.09)
r²SCAN+rVV10 gap: 1.584 eV, spread 0.096 (1.584)
r²SCAN+rVV10 direct gap: 1.795 eV, spread 0.177 (1.795)
gap in the hybrid: 3.061 eV, spread 0.113 (3.061)
mean inverse hole mass: 0.32 per electron mass, spread 0.09 (0.32)
mean inverse electron mass: 1.28 per electron mass, spread 0.29 (1.28)
framework's ε∞: 4.47, over 23% of the weight

Polymorph F1 at 750 K: F1-26 47%, F1-338 34%, F1-1 14%, F1-817 4.3%. That is 2.8 effective orderings, and the weights are the potential's.
volume: 14.09 Å³/atom, spread 0.01 (14.09)
r²SCAN+rVV10 gap: 1.609 eV, spread 0.107 (1.609)
r²SCAN+rVV10 direct gap: 1.815 eV, spread 0.174 (1.815)
gap in the hybrid: 3.090 eV, spread 0.127 (3.090)
mean inverse hole mass: 0.30 per electron mass, spread 0.08 (0.30)
mean inverse electron mass: 1.34 per electron mass, spread 0.31 (1.34)
framework's ε∞: 4.47, over 14% of the weight

Polymorph F1 at 900 K: F1-338 43%, F1-26 39%, F1-1 9.1%, F1-817 9.0%. That is 2.8 effective orderings, and the weights are the potential's.
volume: 14.08 Å³/atom, spread 0.01 (14.08)
r²SCAN+rVV10 gap: 1.633 eV, spread 0.109 (1.633)
r²SCAN+rVV10 direct gap: 1.837 eV, spread 0.168 (1.837)
gap in the hybrid: 3.117 eV, spread 0.128 (3.117)
mean inverse hole mass: 0.28 per electron mass, spread 0.07 (0.28)
mean inverse electron mass: 1.40 per electron mass, spread 0.31 (1.40)
framework's ε∞: 4.47, over 9.0% of the weight

Polymorph F1 at 1050 K: F1-338 47%, F1-26 32%, F1-817 15%, F1-1 6.1%. That is 2.9 effective orderings, and the weights are the potential's.
volume: 14.08 Å³/atom, spread 0.01 (14.08)
r²SCAN+rVV10 gap: 1.651 eV, spread 0.106 (1.651)
r²SCAN+rVV10 direct gap: 1.855 eV, spread 0.159 (1.855)
gap in the hybrid: 3.138 eV, spread 0.124 (3.138)
mean inverse hole mass: 0.27 per electron mass, spread 0.06 (0.27)
mean inverse electron mass: 1.45 per electron mass, spread 0.30 (1.45)
framework's ε∞: 4.47, over 6.1% of the weight

Polymorph F1 at 1200 K: F1-338 48%, F1-26 26%, F1-817 21%, F1-1 4.4%. That is 2.9 effective orderings, and the weights are the potential's.
volume: 14.08 Å³/atom, spread 0.01 (14.08)
r²SCAN+rVV10 gap: 1.665 eV, spread 0.100 (1.665)
r²SCAN+rVV10 direct gap: 1.866 eV, spread 0.149 (1.866)
gap in the hybrid: 3.153 eV, spread 0.117 (3.153)
mean inverse hole mass: 0.26 per electron mass, spread 0.06 (0.26)
mean inverse electron mass: 1.50 per electron mass, spread 0.29 (1.50)
framework's ε∞: 4.47, over 4.4% of the weight

Polymorph F1 at 1500 K: F1-338 47%, F1-817 32%, F1-26 19%, F1-1 2.5%. That is 2.8 effective orderings, and the weights are the potential's.
volume: 14.08 Å³/atom, spread 0.01 (14.08)
r²SCAN+rVV10 gap: 1.681 eV, spread 0.088 (1.681)
r²SCAN+rVV10 direct gap: 1.879 eV, spread 0.131 (1.879)
gap in the hybrid: 3.171 eV, spread 0.103 (3.171)
mean inverse hole mass: 0.26 per electron mass, spread 0.05 (0.26)
mean inverse electron mass: 1.56 per electron mass, spread 0.27 (1.56)
framework's ε∞: 4.47, over 2.5% of the weight

Polymorph F1 at 1800 K: F1-338 43%, F1-817 42%, F1-26 14%, F1-1 1.6%. That is 2.6 effective orderings, and the weights are the potential's.
volume: 14.08 Å³/atom, spread 0.01 (14.08)
r²SCAN+rVV10 gap: 1.690 eV, spread 0.077 (1.690)
r²SCAN+rVV10 direct gap: 1.882 eV, spread 0.117 (1.882)
gap in the hybrid: 3.180 eV, spread 0.091 (3.180)
mean inverse hole mass: 0.26 per electron mass, spread 0.04 (0.26)
mean inverse electron mass: 1.61 per electron mass, spread 0.24 (1.61)
framework's ε∞: 4.47, over 1.6% of the weight

Polymorph F1-3, which is taken as one ordered structure:
volume: 14.11 Å³/atom
r²SCAN+rVV10 gap: 1.784 eV
r²SCAN+rVV10 direct gap: 1.785 eV
gap in the hybrid: 3.275 eV
mean inverse hole mass: 0.34 per electron mass
mean inverse electron mass: 1.69 per electron mass

Polymorph S33, which is taken as one ordered structure:
volume: 14.14 Å³/atom
r²SCAN+rVV10 gap: 1.682 eV
r²SCAN+rVV10 direct gap: 1.803 eV
gap in the hybrid: 3.180 eV
mean inverse hole mass: 0.32 per electron mass
mean inverse electron mass: 1.70 per electron mass

Polymorph F1-15, which is taken as one ordered structure:
volume: 14.10 Å³/atom
r²SCAN+rVV10 gap: 1.768 eV
r²SCAN+rVV10 direct gap: 1.967 eV
gap in the hybrid: 3.274 eV
mean inverse hole mass: 0.35 per electron mass
mean inverse electron mass: 1.76 per electron mass

Polymorph S349, which is taken as one ordered structure:
volume: 14.05 Å³/atom
r²SCAN+rVV10 gap: 1.714 eV
r²SCAN+rVV10 direct gap: 1.960 eV
gap in the hybrid: 3.213 eV
mean inverse hole mass: 0.51 per electron mass
mean inverse electron mass: 1.64 per electron mass

Polymorph S175, which is taken as one ordered structure:
volume: 14.17 Å³/atom
r²SCAN+rVV10 gap: 1.710 eV
r²SCAN+rVV10 direct gap: 1.750 eV
gap in the hybrid: 3.223 eV
mean inverse hole mass: 0.24 per electron mass
mean inverse electron mass: 1.82 per electron mass

Polymorph S167, which is taken as one ordered structure:
volume: 14.09 Å³/atom
r²SCAN+rVV10 gap: 1.888 eV
r²SCAN+rVV10 direct gap: 1.900 eV
gap in the hybrid: 3.405 eV
mean inverse hole mass: 0.29 per electron mass
mean inverse electron mass: 1.84 per electron mass

Polymorph S294, which is taken as one ordered structure:
volume: 14.09 Å³/atom
r²SCAN+rVV10 gap: 1.883 eV
r²SCAN+rVV10 direct gap: 1.920 eV
gap in the hybrid: 3.406 eV
mean inverse hole mass: 0.11 per electron mass
mean inverse electron mass: 1.94 per electron mass

Polymorph S340, which is taken as one ordered structure:
volume: 14.18 Å³/atom
r²SCAN+rVV10 gap: 1.647 eV
r²SCAN+rVV10 direct gap: 1.765 eV
gap in the hybrid: 3.151 eV
mean inverse hole mass: 0.26 per electron mass
mean inverse electron mass: 1.82 per electron mass

Polymorph S932, which is taken as one ordered structure:
volume: 17.03 Å³/atom
r²SCAN+rVV10 gap: 1.841 eV
r²SCAN+rVV10 direct gap: 2.034 eV
gap in the hybrid: 3.397 eV
mean inverse hole mass: 0.28 per electron mass
mean inverse electron mass: 2.52 per electron mass

The average r²SCAN+rVV10 gap of polymorph F1 at 300 K, as each ordering's share times its value:
F1-1: 0.7046 × 1.627 = 1.1464
F1-26: 0.2902 × 1.503 = 0.4361
F1-338: 0.0052 × 1.739 = 0.0090
The sum is 1.5915 over shares of 1.0000, which gives 1.592 eV.

The average r²SCAN+rVV10 gap of polymorph F1 at 900 K, as each ordering's share times its value:
F1-338: 0.4273 × 1.739 = 0.7431
F1-26: 0.3925 × 1.503 = 0.5898
F1-1: 0.0905 × 1.627 = 0.1473
F1-817: 0.0897 × 1.704 = 0.1529
The sum is 1.6331 over shares of 1.0000, which gives 1.633 eV.

The mean density of states of polymorph F1 at 300 K, per eV and atom, every 0.2 eV from -8 eV, with each ordering's valence top or Fermi level at 0:
0.04 0.06 0.08 0.23 0.26 0.23 0.44 0.57 0.49 0.54 0.72 0.73 0.75 0.74 0.60 0.55 0.55 0.50 0.41 0.36 0.35 0.44 0.49 0.54 0.54 0.68 0.97 1.11 1.09 1.07 1.19 1.06 1.01 0.80 0.65 0.48 0.49 0.18 0.07 0.08 0.07 0.01 0.00 0.00 0.00 0.00 0.00 0.00 0.01 0.04 0.10 0.09 0.12 0.08 0.08 0.10 0.12 0.19 0.18 0.10 0.14 0.19 0.21 0.20 0.26 0.34 0.38 0.30 0.26 0.23 0.21 0.20 0.12 0.08 0.15 0.20 0.21 0.35 0.40 0.46 0.42 0.38 0.38 0.33 0.34 0.35 0.34 0.36 0.38 0.35 0.29 0.29

The mean density of states of polymorph F1 at 900 K, per eV and atom, every 0.2 eV from -8 eV, with each ordering's valence top or Fermi level at 0:
0.03 0.06 0.05 0.17 0.28 0.22 0.36 0.53 0.52 0.52 0.66 0.71 0.75 0.76 0.63 0.60 0.56 0.50 0.43 0.40 0.33 0.44 0.46 0.52 0.54 0.60 0.86 1.09 1.12 1.08 1.13 1.10 1.03 0.90 0.67 0.53 0.49 0.31 0.09 0.08 0.09 0.01 0.00 0.00 0.00 0.00 0.00 0.00 0.01 0.03 0.07 0.10 0.14 0.07 0.07 0.11 0.10 0.15 0.17 0.14 0.11 0.16 0.21 0.22 0.25 0.33 0.39 0.34 0.24 0.23 0.25 0.17 0.13 0.12 0.16 0.17 0.22 0.29 0.37 0.46 0.43 0.36 0.35 0.33 0.32 0.32 0.37 0.36 0.38 0.34 0.32 0.29

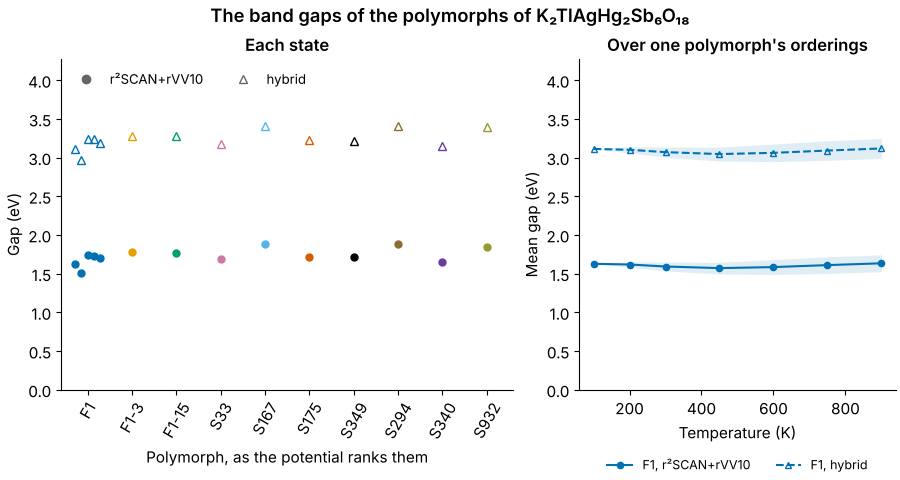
Left, the gaps of each polymorph's states that have DFT, with the hybrid's as triangles; in r²SCAN+rVV10 F1 has 1.50 to 1.74 eV, counting the cell that began quasirandom. Right, each polymorph with shared sites averaged over its own static orderings alone, with their spread shaded. In r²SCAN+rVV10 F1 has 1.59 eV at 300 K and 1.63 at 900 K.

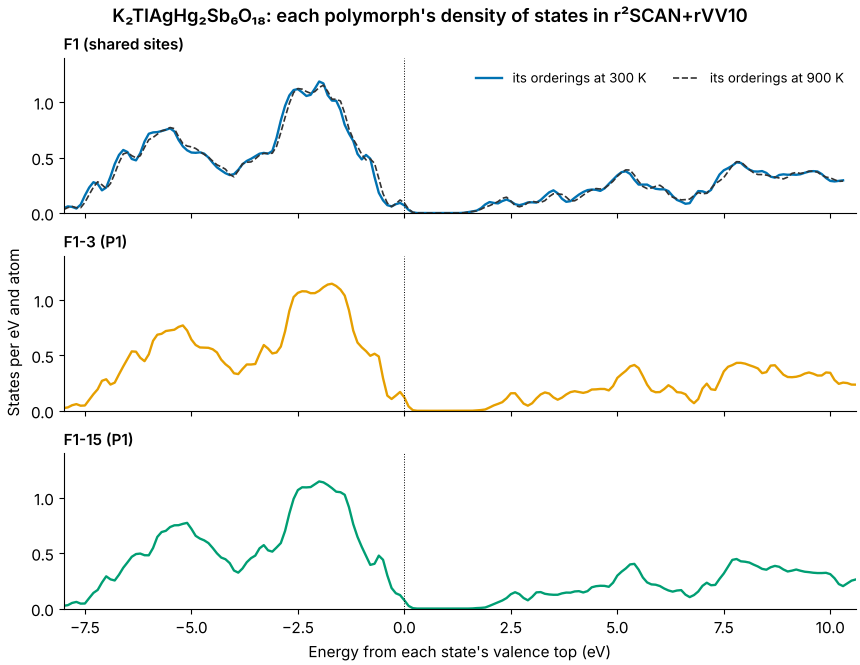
The density of states of F1, F1-3 and F1-15, the lowest 3 polymorphs in the potential at 300 K that have DFT. F1 is averaged over its own static orderings, as weighted at 300 and 900 K. Each state's valence top is put at 0, and each is smeared by 0.1 eV.
